# Growing a film: the amorphous limit and substrates: Sr5Ti9Hg3PbO27, polymorph F3

The nominal charges in Sr5Ti9Hg3PbO27 are Sr +2, Ti +4, Hg +2, Pb +2 and O -2.

Five copies of S1, of 135 atoms each, were melted in the learned potential at 4000 K, which is superheated and no melting point, and held there for 8 ps. Each liquid was relaxed as it stood, and also cooled from 3000 to 800 K at 68.8 K/ps and then relaxed.

To melt it, the crystal was expanded and heated in steps. The slowest element's mean square displacement in each step, as the median of the five, and then in each held liquid over its second half:
```
1200 K  0.43 Å²
1600 K  0.53 Å²
2000 K  0.81 Å²
2500 K  1.18 Å²
3200 K  3.91 Å²
4000 K  7.80 Å²
in the liquids: 6.9 15.7 10.6 13.2 10.2 Å²
```

Energies in meV/atom at 0 K. Strongest Bragg peak (S1 has 0.96; above 0.5 not counted as a glass). Share of the nominal anions bonded to another one.
```
melt  quench   E - E(S1)  V/V(S1)  Bragg peak  paired anions
   1  at once     +183.5     1.26        0.17           0.02
   2  at once     +180.0     1.25        0.13           0.07
   3  at once     +168.2     1.28        0.14           0.02
   4  at once     +174.7     1.23        0.10           0.05
   5  at once     +198.4     1.25        0.12           0.05
   1  cooled      +123.0     1.26        0.19           0.02
   2  cooled      +128.4     1.24        0.13           0.02
   3  cooled      +132.7     1.25        0.13           0.02
   4  cooled      +124.3     1.28        0.12           0.00
   5  cooled      +133.5     1.26        0.12           0.02
at once: 5 glasses, lowest +168.2, mean +181.0, standard deviation 11.3
cooled: 5 glasses, lowest +123.0, mean +128.4, standard deviation 4.8
```

The samples are small and were cooled in picoseconds, so a real amorphous film would lie lower, and the limit is an upper bound. The standard deviation is between melts, and leaves out the error of the potential. Only lattices were compared, with nothing calculated of the interface or of reactions at it. Matches in large cells often arise by chance.

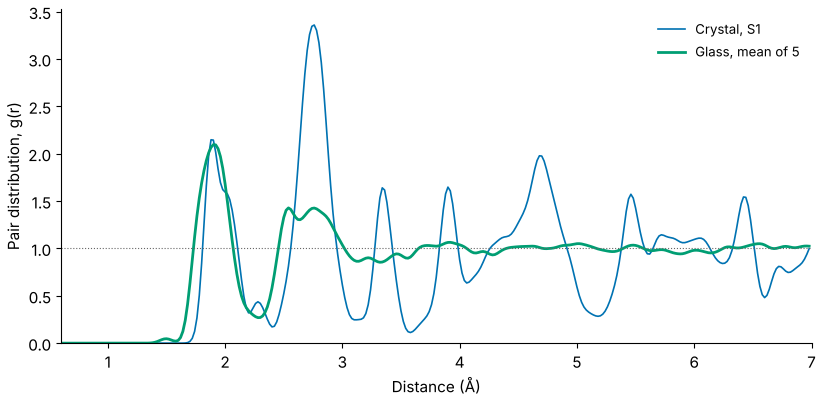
The pair distribution of all atoms in S1 and in the cooled glasses, broadened by 0.05 Å.

Each close polymorph's matches follow. Planes are indexed in the conventional cell on the first line, and a positive strain stretches the film.

```
F3: C2, a b c 16.402 5.498 11.746, angles 90.0 90.8 90.0, from DFT, at this ordering's positions with shared sites taken as one
substrate  face        film plane  cells, film:substrate  area (Å²)  film's strains (%)
SrTiO3     (0 0 1)     (0 0 1)                       1:3       45.6  +0.80 +0.24
GaP        (0 0 1)     (0 0 1)                       1:3       44.4  -0.52 -1.07
Si         (0 0 1)     (0 0 1)                       1:3       44.3  -0.60 -1.16
NaCl       (0 0 1)     (0 0 1)                       1:3       46.2  +1.53 +0.97
CaF2       (0 0 1)     (0 0 1)                       1:3       43.9  -1.00 -1.55
ZnO        (0 0 0 1)   (0 0 1)                       1:5       45.2  +1.78 -1.51
substrates that match: 14 of 29, the first 6 shown
```

```
F1: P-1, a b c 5.482 9.558 11.569, angles 66.0 77.0 73.7, from DFT, at this ordering's positions with shared sites taken as one
substrate  face        film plane  cells, film:substrate  area (Å²)  film's strains (%)
SrTiO3     (1 1 0)     (0 1 1)                       1:3       64.4  +0.82 +0.19
GaP        (1 1 0)     (0 1 1)                       1:3       62.8  -0.50 -1.12
Si         (1 1 0)     (0 1 1)                       1:3       62.6  -0.58 -1.21
CaF2       (1 1 0)     (0 1 1)                       1:3       62.1  -0.98 -1.60
ZnO        (0 0 0 1)   (0 1 0)                       1:7       63.3  +2.28 +0.11
LiF        (0 0 1)     (0 1 0)                       1:8       63.3  +2.73 -0.35
substrates that match: 11 of 29, the first 6 shown
```

```
F2: P1, a b c 6.722 8.731 9.568, angles 100.7 90.7 105.5, from DFT, at this ordering's positions with shared sites taken as one
substrate  face        film plane  cells, film:substrate  area (Å²)  film's strains (%)
SrTiO3     (1 1 0)     (0 1 0)                       1:3       64.4  +0.78 -0.59
GaP        (1 1 0)     (0 1 0)                       1:3       62.8  -0.53 -1.89
Si         (1 1 0)     (0 1 0)                       1:3       62.6  -0.62 -1.98
CaF2       (1 1 0)     (0 1 0)                       1:3       62.1  -1.02 -2.37
KTaO3      (1 1 0)     (0 1 0)                       1:3       67.3  +2.98 +1.57
ZnO        (0 0 0 1)   (1 0 0)                       1:9       81.4  +1.31 -2.17
substrates that match: 8 of 29, the first 6 shown
```

Those substrates' conventional cells, in Å, as relaxed in r²SCAN+rVV10:
```
SrTiO3   Pm-3m     3.897 3.897 3.897
GaP      F-43m     5.439 5.439 5.439
Si       Fd-3m     5.434 5.434 5.434
NaCl     Fm-3m     5.551 5.551 5.551
CaF2     Fm-3m     5.413 5.413 5.413
ZnO      P6_3mc    3.231 3.231 5.201
LiF      Fm-3m     3.977 3.977 3.977
KTaO3    Pm-3m     3.982 3.982 3.982
```
